# The electronic properties of each polymorph of FeCuNiO3

The nominal charges in FeCuNiO3 are Fe +2, Cu +2, Ni +2 and O -2. A search with a learned interatomic potential found its low states, of which a few were chosen to stand for the rest. The states were relaxed in DFT (VASP 6.6.1, r²SCAN+rVV10, PAW, a cutoff of 600 eV, no spin-orbit coupling and no U), keeping their symmetry. They were picked by the potential's energies, as the lowest states of the close polymorphs and of some unlike ones, with samples of the orderings, so some low states are left out. The relaxations used a coarser k-mesh than the final energies and bands. Spins started parallel, so other magnetic orders weren't tried here. A structure is given by its space group, its conventional cell in Å and degrees, and one atom of each site, with its Wyckoff position and fractional coordinates. Wave vectors and meshes refer to the primitive cell that was calculated, which isn't always the one printed. An atom's neighbours are those within 1.2 times the distance of its nearest, with each distance scaled by the two atoms' covalent radii, and any within the sum of those radii.

The states, with their space group (at a looser tolerance than in the listed structures), their energy in meV per atom above the lowest in DFT and in the learned potential, their volume in Å³/atom, and their r²SCAN+rVV10 gap in eV:
F1-1 (one ordering of polymorph F1), P21/m: 0.0, 0.0, 10.49, 0.35, spin-polarised
F2-1 (one ordering of polymorph F2), P21/m: +0.2, +0.6, 10.49, 0.37, spin-polarised
F1-4 (an ordering of polymorph F1), C2: +0.2, +0.5, 10.48, 0.36, spin-polarised
F1-5 (an ordering of polymorph F1), P-1: +0.5, +0.8, 10.48, 0.29, spin-polarised
F2-9 (an ordering of polymorph F2), P1: +1.8, +3.1, 10.49, 0.43, spin-polarised
F2-48 (an ordering of polymorph F2), P1: +4.0, +5.6, 10.51, 0.44, spin-polarised
F3-1 (one ordering of polymorph F3), P1: +4.8, +9.2, 10.49, 0.52, spin-polarised
F2-202 (an ordering of polymorph F2), P1: +5.7, +8.4, 10.49, 0.28, spin-polarised
F3-126 (an ordering of polymorph F3), P1: +5.9, +9.3, 10.49, 0.51, spin-polarised
F1-12 (an ordering of polymorph F1), P1: +6.8, +9.8, 10.50, 0.13, spin-polarised
F3-722 (an ordering of polymorph F3), P1: +7.0, +9.9, 10.50, 0.15, spin-polarised
F3-514 (an ordering of polymorph F3), P1: +7.1, +9.8, 10.49, 0.20, spin-polarised
S252 (an ordered state), P1: +8.4, +9.2, 10.43, metal, spin-polarised
S314 (an ordered state of polymorph S313), Pm: +8.5, +11.8, 10.49, 0.38, spin-polarised
S313 (an ordered state), Cm: +8.8, +11.7, 10.48, 0.35, spin-polarised
F1-SQS (a special quasirandom structure of polymorph F1), P1: +46.9, +77.0, 10.39, metal, spin-polarised

The polymorphs in DFT, with the static energy of the lowest state calculated for each, in meV per atom above the lowest of all and then against the competing mixture:
F1: 0.0, -18.6
F2: +0.2, -18.4
F3: +4.8, -13.8
S252: +8.4, -10.2
S313: +8.5, -10.0
Of the potential's leading polymorphs, S337 has no DFT result.
In static DFT FeCuNiO3 lies 18.6 meV/atom below NiO, Fe2NiO4 and Cu2O, which are DFT's lowest mixture of the solids that the potential put in a mixture at any temperature. With the potential's free energies shifted by DFT, the lowest polymorph with DFT and its free energy above the products in meV per atom are F1 at -19.9 at 100 K, F1 at -21.1 at 300 K, F2 at -23.1 at 450 K, F2 at -25.8 at 600 K and F2 at -31.6 at 900 K. On that basis, at 100, 300, 450, 600 and 900 K FeCuNiO3 would not split into Cu2O, Fe2NiO4 and NiO.

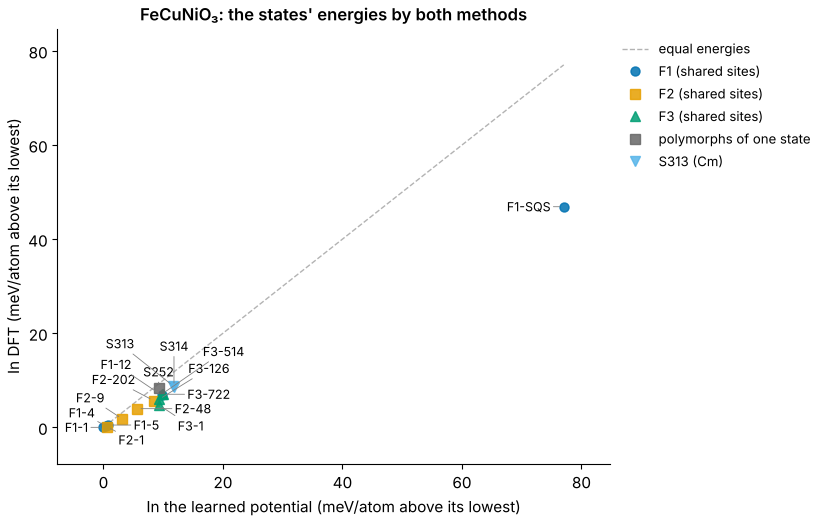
The static energies of the 16 states relaxed in r²SCAN+rVV10 against the learned potential's, by polymorph. Both put F1-1 lowest. After a common shift the two differ by 6.9 meV/atom, as a root mean square.

## Each polymorph's properties

Each polymorph has its own properties, averaged over its own orderings and no others. An ordering's share is the potential's, for all the orderings that it stands for, times the Boltzmann factor of what DFT changes in the energy of its cell. Where one ordering's DFT energy is rough, its polymorph keeps the potential's shares, and DFT moves no weight. An error of 1 meV per atom in a large cell is several kT, so DFT's shares can fall on one ordering by chance, and the average under the potential's own shares follows in brackets. The spread is that over the orderings. The polymorphs' properties are for static structures, with no thermal expansion and no shift of the gap by vibrations.

Polymorph F1 at 100 K: F1-4 50%, F1-1 47%, F1-5 3.2%. That is 2.1 effective orderings, and DFT moved 26% of the weight.
volume: 10.48 Å³/atom, spread 0.01 (10.48)
r²SCAN+rVV10 gap: 0.352 eV, spread 0.013 (0.350)
r²SCAN+rVV10 direct gap: 0.456 eV, spread 0.015 (0.464)
net moment: 1.167 μB/atom
mean inverse hole mass: 0.72 per electron mass, spread 0.02 (0.71)
mean inverse electron mass: 0.26 per electron mass, spread 0.11 (0.28)

Polymorph F1 at 200 K: F1-4 62%, F1-1 30%, F1-5 7.8%. That is 2.1 effective orderings, and DFT moved 13% of the weight.
volume: 10.48 Å³/atom, spread 0.01 (10.48)
r²SCAN+rVV10 gap: 0.351 eV, spread 0.018 (0.351)
r²SCAN+rVV10 direct gap: 0.450 eV, spread 0.015 (0.455)
net moment: 1.167 μB/atom
mean inverse hole mass: 0.73 per electron mass, spread 0.02 (0.72)
mean inverse electron mass: 0.26 per electron mass, spread 0.15 (0.26)

Polymorph F1 at 300 K: F1-4 65%, F1-1 25%, F1-5 10%. That is 2.0 effective orderings, and DFT moved 8.2% of the weight.
volume: 10.48 Å³/atom, spread 0.01 (10.48)
r²SCAN+rVV10 gap: 0.350 eV, spread 0.021 (0.351)
r²SCAN+rVV10 direct gap: 0.448 eV, spread 0.015 (0.451)
net moment: 1.167 μB/atom
mean inverse hole mass: 0.73 per electron mass, spread 0.02 (0.73)
mean inverse electron mass: 0.27 per electron mass, spread 0.17 (0.26)

Polymorph F1 at 450 K: F1-4 66%, F1-1 22%, F1-5 12%. That is 2.0 effective orderings, and DFT moved 5.0% of the weight.
volume: 10.48 Å³/atom, spread 0.01 (10.48)
r²SCAN+rVV10 gap: 0.348 eV, spread 0.026 (0.350)
r²SCAN+rVV10 direct gap: 0.446 eV, spread 0.020 (0.449)
net moment: 1.167 μB/atom
mean inverse hole mass: 0.73 per electron mass, spread 0.03 (0.73)
mean inverse electron mass: 0.27 per electron mass, spread 0.18 (0.27)

Polymorph F1 at 600 K: F1-4 65%, F1-1 20%, F1-5 13%, F1-12 2.2%. That is 2.1 effective orderings, and DFT moved 3.9% of the weight.
volume: 10.48 Å³/atom, spread 0.01 (10.48)
r²SCAN+rVV10 gap: 0.344 eV, spread 0.039 (0.349)
r²SCAN+rVV10 direct gap: 0.442 eV, spread 0.037 (0.448)
net moment: 1.167 μB/atom
mean inverse hole mass: 0.73 per electron mass, spread 0.05 (0.73)
mean inverse electron mass: 0.27 per electron mass, spread 0.19 (0.27)

Polymorph F1 at 750 K: F1-4 62%, F1-1 19%, F1-5 13%, F1-12 6.1%. That is 2.2 effective orderings, and DFT moved 6.2% of the weight.
volume: 10.48 Å³/atom, spread 0.01 (10.48)
r²SCAN+rVV10 gap: 0.335 eV, spread 0.057 (0.347)
r²SCAN+rVV10 direct gap: 0.432 eV, spread 0.058 (0.446)
net moment: 1.167 μB/atom
mean inverse hole mass: 0.72 per electron mass, spread 0.07 (0.73)
mean inverse electron mass: 0.27 per electron mass, spread 0.19 (0.27)

Polymorph F1 at 900 K: F1-4 59%, F1-1 17%, F1-5 13%, F1-12 12%. That is 2.5 effective orderings, and DFT moved 10% of the weight.
volume: 10.48 Å³/atom, spread 0.01 (10.48)
r²SCAN+rVV10 gap: 0.322 eV, spread 0.073 (0.344)
r²SCAN+rVV10 direct gap: 0.418 eV, spread 0.077 (0.442)
net moment: 1.167 μB/atom
mean inverse hole mass: 0.70 per electron mass, spread 0.09 (0.73)
mean inverse electron mass: 0.26 per electron mass, spread 0.19 (0.27)

Polymorph F1 at 1050 K: F1-4 54%, F1-12 19%, F1-1 15%, F1-5 12%. That is 2.7 effective orderings, and DFT moved 14% of the weight.
volume: 10.48 Å³/atom, spread 0.01 (10.48)
r²SCAN+rVV10 gap: 0.307 eV, spread 0.087 (0.338)
r²SCAN+rVV10 direct gap: 0.402 eV, spread 0.092 (0.435)
net moment: 1.167 μB/atom
mean inverse hole mass: 0.68 per electron mass, spread 0.11 (0.72)
mean inverse electron mass: 0.25 per electron mass, spread 0.19 (0.27)

Polymorph F1 at 1200 K: F1-4 49%, F1-12 26%, F1-1 14%, F1-5 11%. That is 2.9 effective orderings, and DFT moved 17% of the weight.
volume: 10.48 Å³/atom, spread 0.01 (10.48)
r²SCAN+rVV10 gap: 0.292 eV, spread 0.097 (0.330)
r²SCAN+rVV10 direct gap: 0.385 eV, spread 0.103 (0.426)
net moment: 1.167 μB/atom
mean inverse hole mass: 0.66 per electron mass, spread 0.12 (0.71)
mean inverse electron mass: 0.24 per electron mass, spread 0.18 (0.27)

Polymorph F1 at 1500 K: F1-4 41%, F1-12 39%, F1-1 11%, F1-5 9.3%. That is 3.0 effective orderings, and DFT moved 21% of the weight.
volume: 10.49 Å³/atom, spread 0.01 (10.48)
r²SCAN+rVV10 gap: 0.263 eV, spread 0.107 (0.309)
r²SCAN+rVV10 direct gap: 0.354 eV, spread 0.115 (0.404)
net moment: 1.167 μB/atom
mean inverse hole mass: 0.63 per electron mass, spread 0.14 (0.68)
mean inverse electron mass: 0.22 per electron mass, spread 0.18 (0.25)

Polymorph F1 at 1800 K: F1-12 50%, F1-4 34%, F1-1 9.0%, F1-5 7.8%. That is 2.7 effective orderings, and DFT moved 21% of the weight.
volume: 10.49 Å³/atom, spread 0.01 (10.48)
r²SCAN+rVV10 gap: 0.240 eV, spread 0.109 (0.285)
r²SCAN+rVV10 direct gap: 0.329 eV, spread 0.118 (0.378)
net moment: 1.167 μB/atom
mean inverse hole mass: 0.60 per electron mass, spread 0.14 (0.65)
mean inverse electron mass: 0.20 per electron mass, spread 0.17 (0.23)

Polymorph F2 at 100 K: F2-1 94%, F2-9 6.0%. That is 1.1 effective orderings, and DFT moved 6.0% of the weight.
volume: 10.49 Å³/atom, spread 0.00 (10.49)
r²SCAN+rVV10 gap: 0.375 eV, spread 0.015 (0.371)
r²SCAN+rVV10 direct gap: 0.530 eV, spread 0.001 (0.530)
net moment: 1.167 μB/atom
mean inverse hole mass: 0.77 per electron mass, spread 0.04 (0.78)
mean inverse electron mass: 0.39 per electron mass, spread 0.05 (0.40)

Polymorph F2 at 200 K: F2-9 51%, F2-1 47%, F2-48 2.3%. That is 2.1 effective orderings, and DFT moved 46% of the weight.
volume: 10.49 Å³/atom, spread 0.00 (10.49)
r²SCAN+rVV10 gap: 0.405 eV, spread 0.032 (0.375)
r²SCAN+rVV10 direct gap: 0.531 eV, spread 0.012 (0.530)
net moment: 1.167 μB/atom
mean inverse hole mass: 0.67 per electron mass, spread 0.15 (0.77)
mean inverse electron mass: 0.29 per electron mass, spread 0.10 (0.38)

Polymorph F2 at 300 K: F2-9 63%, F2-1 23%, F2-48 13%, F2-202 1.8%. That is 2.2 effective orderings, and DFT moved 43% of the weight.
volume: 10.49 Å³/atom, spread 0.01 (10.49)
r²SCAN+rVV10 gap: 0.418 eV, spread 0.033 (0.393)
r²SCAN+rVV10 direct gap: 0.521 eV, spread 0.034 (0.529)
net moment: 1.167 μB/atom
mean inverse hole mass: 0.55 per electron mass, spread 0.27 (0.69)
mean inverse electron mass: 0.26 per electron mass, spread 0.09 (0.33)

Polymorph F2 at 450 K: F2-9 50%, F2-48 30%, F2-202 11%, F2-1 9.4%. That is 2.8 effective orderings, and DFT moved 20% of the weight.
volume: 10.50 Å³/atom, spread 0.01 (10.49)
r²SCAN+rVV10 gap: 0.412 eV, spread 0.050 (0.413)
r²SCAN+rVV10 direct gap: 0.491 eV, spread 0.062 (0.515)
net moment: 1.167 μB/atom
mean inverse hole mass: 0.41 per electron mass, spread 0.35 (0.51)
mean inverse electron mass: 0.27 per electron mass, spread 0.08 (0.28)

Polymorph F2 at 600 K: F2-48 38%, F2-9 36%, F2-202 22%, F2-1 4.8%. That is 3.1 effective orderings, and DFT moved 17% of the weight.
volume: 10.50 Å³/atom, spread 0.01 (10.50)
r²SCAN+rVV10 gap: 0.398 eV, spread 0.065 (0.415)
r²SCAN+rVV10 direct gap: 0.464 eV, spread 0.075 (0.494)
net moment: 1.167 μB/atom
mean inverse hole mass: 0.36 per electron mass, spread 0.37 (0.38)
mean inverse electron mass: 0.29 per electron mass, spread 0.08 (0.28)

Polymorph F2 at 750 K: F2-48 40%, F2-202 31%, F2-9 26%, F2-1 2.9%. That is 3.1 effective orderings, and DFT moved 16% of the weight.
volume: 10.50 Å³/atom, spread 0.01 (10.50)
r²SCAN+rVV10 gap: 0.385 eV, spread 0.072 (0.407)
r²SCAN+rVV10 direct gap: 0.444 eV, spread 0.079 (0.474)
net moment: 1.167 μB/atom, spread 0.000 (1.167)
mean inverse hole mass: 0.35 per electron mass, spread 0.38 (0.32)
mean inverse electron mass: 0.30 per electron mass, spread 0.07 (0.29)

Polymorph F2 at 900 K: F2-48 39%, F2-202 38%, F2-9 21%, F2-1 2.0%. That is 2.9 effective orderings, and DFT moved 16% of the weight.
volume: 10.50 Å³/atom, spread 0.01 (10.50)
r²SCAN+rVV10 gap: 0.375 eV, spread 0.075 (0.398)
r²SCAN+rVV10 direct gap: 0.431 eV, spread 0.079 (0.458)
net moment: 1.167 μB/atom, spread 0.000 (1.167)
mean inverse hole mass: 0.35 per electron mass, spread 0.38 (0.30)
mean inverse electron mass: 0.31 per electron mass, spread 0.07 (0.30)

Polymorph F2 at 1050 K: F2-202 43%, F2-48 38%, F2-9 17%, F2-1 1.5%. That is 2.8 effective orderings, and DFT moved 15% of the weight.
volume: 10.50 Å³/atom, spread 0.01 (10.50)
r²SCAN+rVV10 gap: 0.367 eV, spread 0.077 (0.389)
r²SCAN+rVV10 direct gap: 0.422 eV, spread 0.079 (0.446)
net moment: 1.167 μB/atom
mean inverse hole mass: 0.36 per electron mass, spread 0.38 (0.30)
mean inverse electron mass: 0.32 per electron mass, spread 0.06 (0.30)

Polymorph F2 at 1200 K: F2-202 47%, F2-48 37%, F2-9 15%, F2-1 1.1%. That is 2.6 effective orderings, and DFT moved 13% of the weight.
volume: 10.50 Å³/atom, spread 0.01 (10.50)
r²SCAN+rVV10 gap: 0.362 eV, spread 0.078 (0.382)
r²SCAN+rVV10 direct gap: 0.414 eV, spread 0.078 (0.436)
net moment: 1.167 μB/atom
mean inverse hole mass: 0.37 per electron mass, spread 0.38 (0.31)
mean inverse electron mass: 0.32 per electron mass, spread 0.06 (0.31)

Polymorph F2 at 1500 K: F2-202 53%, F2-48 35%, F2-9 11%. That is 2.4 effective orderings, and DFT moved 11% of the weight.
volume: 10.50 Å³/atom, spread 0.01 (10.50)
r²SCAN+rVV10 gap: 0.353 eV, spread 0.078 (0.370)
r²SCAN+rVV10 direct gap: 0.405 eV, spread 0.076 (0.422)
net moment: 1.167 μB/atom
mean inverse hole mass: 0.39 per electron mass, spread 0.37 (0.34)
mean inverse electron mass: 0.33 per electron mass, spread 0.06 (0.32)

Polymorph F2 at 1800 K: F2-202 56%, F2-48 33%, F2-9 10%. That is 2.3 effective orderings, and DFT moved 9.0% of the weight.
volume: 10.50 Å³/atom, spread 0.01 (10.50)
r²SCAN+rVV10 gap: 0.347 eV, spread 0.077 (0.361)
r²SCAN+rVV10 direct gap: 0.399 eV, spread 0.074 (0.412)
net moment: 1.167 μB/atom
mean inverse hole mass: 0.41 per electron mass, spread 0.37 (0.36)
mean inverse electron mass: 0.34 per electron mass, spread 0.05 (0.33)

Polymorph F3 at 100 K: F3-1 99%. That is 1.0 effective orderings, and DFT moved 87% of the weight.
volume: 10.49 Å³/atom, spread 0.00 (10.49)
r²SCAN+rVV10 gap: 0.523 eV, spread 0.002 (0.489)
r²SCAN+rVV10 direct gap: 0.616 eV, spread 0.003 (0.564)
net moment: 1.167 μB/atom, spread 0.000 (1.167)
mean inverse hole mass: -0.23 per electron mass, spread 0.02 (-0.30) (negative, so the band's curvature isn't resolved)
mean inverse electron mass: 0.04 per electron mass, spread 0.01 (0.17)

Polymorph F3 at 200 K: F3-1 79%, F3-126 19%, F3-514 1.4%. That is 1.5 effective orderings, and DFT moved 71% of the weight.
volume: 10.49 Å³/atom, spread 0.00 (10.49)
r²SCAN+rVV10 gap: 0.516 eV, spread 0.042 (0.407)
r²SCAN+rVV10 direct gap: 0.605 eV, spread 0.051 (0.466)
net moment: 1.167 μB/atom, spread 0.000 (1.167)
mean inverse hole mass: -0.25 per electron mass, spread 0.14 (-0.03) (negative, so the band's curvature isn't resolved)
mean inverse electron mass: 0.07 per electron mass, spread 0.06 (0.16)

Polymorph F3 at 300 K: F3-1 50%, F3-126 39%, F3-514 10%, F3-722 1.3%. That is 2.4 effective orderings, and DFT moved 44% of the weight.
volume: 10.49 Å³/atom, spread 0.00 (10.49)
r²SCAN+rVV10 gap: 0.483 eV, spread 0.103 (0.362)
r²SCAN+rVV10 direct gap: 0.562 eV, spread 0.125 (0.413)
net moment: 1.167 μB/atom, spread 0.000 (1.167)
mean inverse hole mass: -0.20 per electron mass, spread 0.32 (0.12) (negative, so the band's curvature isn't resolved)
mean inverse electron mass: 0.11 per electron mass, spread 0.08 (0.15)

Polymorph F3 at 450 K: F3-126 45%, F3-1 26%, F3-514 26%, F3-722 3.1%. That is 3.0 effective orderings, and DFT moved 28% of the weight.
volume: 10.49 Å³/atom, spread 0.00 (10.49)
r²SCAN+rVV10 gap: 0.424 eV, spread 0.148 (0.331)
r²SCAN+rVV10 direct gap: 0.489 eV, spread 0.178 (0.375)
net moment: 1.167 μB/atom, spread 0.000 (1.167)
mean inverse hole mass: -0.05 per electron mass, spread 0.47 (0.23) (negative, so the band's curvature isn't resolved)
mean inverse electron mass: 0.14 per electron mass, spread 0.07 (0.15)

Polymorph F3 at 600 K: F3-126 43%, F3-514 36%, F3-1 17%, F3-722 4.3%. That is 2.9 effective orderings, and DFT moved 21% of the weight.
volume: 10.49 Å³/atom, spread 0.00 (10.49)
r²SCAN+rVV10 gap: 0.384 eV, spread 0.160 (0.316)
r²SCAN+rVV10 direct gap: 0.440 eV, spread 0.192 (0.357)
net moment: 1.167 μB/atom, spread 0.000 (1.167)
mean inverse hole mass: 0.07 per electron mass, spread 0.52 (0.28)
mean inverse electron mass: 0.14 per electron mass, spread 0.06 (0.15)

Polymorph F3 at 750 K: F3-514 43%, F3-126 40%, F3-1 12%, F3-722 5.0%. That is 2.8 effective orderings, and DFT moved 16% of the weight.
volume: 10.49 Å³/atom, spread 0.00 (10.49)
r²SCAN+rVV10 gap: 0.360 eV, spread 0.162 (0.307)
r²SCAN+rVV10 direct gap: 0.411 eV, spread 0.195 (0.347)
net moment: 1.167 μB/atom, spread 0.000 (1.166)
mean inverse hole mass: 0.14 per electron mass, spread 0.53 (0.31)
mean inverse electron mass: 0.14 per electron mass, spread 0.06 (0.14)

Polymorph F3 at 900 K: F3-514 48%, F3-126 37%, F3-1 10%, F3-722 5.4%. That is 2.6 effective orderings, and DFT moved 13% of the weight.
volume: 10.49 Å³/atom, spread 0.00 (10.49)
r²SCAN+rVV10 gap: 0.344 eV, spread 0.162 (0.301)
r²SCAN+rVV10 direct gap: 0.391 eV, spread 0.194 (0.340)
net moment: 1.167 μB/atom, spread 0.000 (1.166)
mean inverse hole mass: 0.19 per electron mass, spread 0.53 (0.32)
mean inverse electron mass: 0.14 per electron mass, spread 0.05 (0.14)

Polymorph F3 at 1050 K: F3-514 51%, F3-126 35%, F3-1 8.3%, F3-722 5.8%. That is 2.5 effective orderings, and DFT moved 11% of the weight.
volume: 10.49 Å³/atom, spread 0.00 (10.49)
r²SCAN+rVV10 gap: 0.332 eV, spread 0.161 (0.297)
r²SCAN+rVV10 direct gap: 0.377 eV, spread 0.192 (0.335)
net moment: 1.167 μB/atom, spread 0.000 (1.166)
mean inverse hole mass: 0.23 per electron mass, spread 0.53 (0.34)
mean inverse electron mass: 0.14 per electron mass, spread 0.05 (0.14)

Polymorph F3 at 1200 K: F3-514 53%, F3-126 33%, F3-1 7.3%, F3-722 6.1%. That is 2.5 effective orderings, and DFT moved 9.3% of the weight.
volume: 10.49 Å³/atom, spread 0.00 (10.49)
r²SCAN+rVV10 gap: 0.324 eV, spread 0.160 (0.294)
r²SCAN+rVV10 direct gap: 0.367 eV, spread 0.191 (0.331)
net moment: 1.167 μB/atom, spread 0.000 (1.166)
mean inverse hole mass: 0.25 per electron mass, spread 0.52 (0.35)
mean inverse electron mass: 0.14 per electron mass, spread 0.05 (0.14)

Polymorph F3 at 1500 K: F3-514 56%, F3-126 31%, F3-722 7.0%, F3-1 6.0%. That is 2.4 effective orderings, and DFT moved 7.1% of the weight.
volume: 10.49 Å³/atom, spread 0.00 (10.49)
r²SCAN+rVV10 gap: 0.312 eV, spread 0.157 (0.289)
r²SCAN+rVV10 direct gap: 0.353 eV, spread 0.188 (0.325)
net moment: 1.167 μB/atom, spread 0.000 (1.166)
mean inverse hole mass: 0.29 per electron mass, spread 0.51 (0.36)
mean inverse electron mass: 0.14 per electron mass, spread 0.05 (0.14)

Polymorph F3 at 1800 K: F3-514 57%, F3-126 29%, F3-722 8.5%, F3-1 5.2%. That is 2.4 effective orderings, and DFT moved 5.7% of the weight.
volume: 10.49 Å³/atom, spread 0.00 (10.49)
r²SCAN+rVV10 gap: 0.303 eV, spread 0.155 (0.284)
r²SCAN+rVV10 direct gap: 0.342 eV, spread 0.185 (0.320)
net moment: 1.167 μB/atom, spread 0.000 (1.166)
mean inverse hole mass: 0.32 per electron mass, spread 0.51 (0.38)
mean inverse electron mass: 0.14 per electron mass, spread 0.05 (0.14)

Polymorph S252, which is taken as one ordered structure:
volume: 10.43 Å³/atom
share that is metallic: 1.00
r²SCAN+rVV10 gap: 0.000 eV
net moment: 1.165 μB/atom
density of states at the Fermi level: 0.071 per eV and atom

Polymorph S313, which is taken as one ordered structure, from its state S314:
volume: 10.49 Å³/atom
r²SCAN+rVV10 gap: 0.377 eV
r²SCAN+rVV10 direct gap: 0.500 eV
net moment: 1.167 μB/atom
mean inverse hole mass: 0.72 per electron mass
mean inverse electron mass: 0.21 per electron mass

The average r²SCAN+rVV10 gap of polymorph F1 at 300 K, as each ordering's share times its value:
F1-4: 0.6474 × 0.360 = 0.2334
F1-1: 0.2505 × 0.347 = 0.0868
F1-5: 0.1020 × 0.292 = 0.0298
The sum is 0.3500 over shares of 0.9999, which gives 0.350 eV.

The average r²SCAN+rVV10 gap of polymorph F1 at 900 K, as each ordering's share times its value:
F1-4: 0.5863 × 0.360 = 0.2114
F1-1: 0.1695 × 0.347 = 0.0588
F1-5: 0.1257 × 0.292 = 0.0367
F1-12: 0.1186 × 0.131 = 0.0156
The sum is 0.3224 over shares of 1.0001, which gives 0.322 eV.

The average r²SCAN+rVV10 gap of polymorph F2 at 300 K, as each ordering's share times its value:
F2-9: 0.6251 × 0.435 = 0.2719
F2-1: 0.2270 × 0.371 = 0.0841
F2-48: 0.1304 × 0.436 = 0.0569
F2-202: 0.0175 × 0.280 = 0.0049
The sum is 0.4178 over shares of 1.0000, which gives 0.418 eV.

The average r²SCAN+rVV10 gap of polymorph F2 at 900 K, as each ordering's share times its value:
F2-48: 0.3932 × 0.436 = 0.1715
F2-202: 0.3800 × 0.280 = 0.1062
F2-9: 0.2072 × 0.435 = 0.0901
F2-1: 0.0196 × 0.371 = 0.0073
The sum is 0.3752 over shares of 1.0000, which gives 0.375 eV.

The average r²SCAN+rVV10 gap of polymorph F3 at 300 K, as each ordering's share times its value:
F3-1: 0.4961 × 0.523 = 0.2597
F3-126: 0.3935 × 0.514 = 0.2023
F3-514: 0.0976 × 0.196 = 0.0192
F3-722: 0.0127 × 0.153 = 0.0019
The sum is 0.4831 over shares of 1.0000, which gives 0.483 eV.

The average r²SCAN+rVV10 gap of polymorph F3 at 900 K, as each ordering's share times its value:
F3-514: 0.4778 × 0.196 = 0.0938
F3-126: 0.3700 × 0.514 = 0.1902
F3-1: 0.0978 × 0.523 = 0.0512
F3-722: 0.0543 × 0.153 = 0.0083
The sum is 0.3436 over shares of 1.0000, which gives 0.344 eV.

The mean density of states of polymorph F1 at 300 K, per eV and atom, every 0.2 eV from -8 eV, with each ordering's valence top or Fermi level at 0:
0.21 0.35 0.42 0.48 0.68 0.83 0.91 0.73 0.68 0.86 0.77 0.70 0.70 0.65 0.63 0.73 1.05 1.12 1.03 0.96 0.87 0.73 0.62 0.54 0.46 0.54 0.57 0.80 1.29 1.49 1.39 1.27 1.51 2.03 1.83 1.21 0.65 0.51 0.54 0.52 0.14 0.01 0.11 0.35 0.76 0.53 0.34 0.44 0.40 0.37 0.26 0.33 0.40 0.46 0.45 0.43 0.33 0.24 0.30 0.23 0.21 0.19 0.23 0.10 0.06 0.05 0.05 0.03 0.04 0.05 0.05 0.05 0.08 0.18 0.22 0.21 0.19 0.21 0.23 0.20 0.27 0.23 0.18 0.26 0.24 0.21 0.28 0.28 0.29 0.25 0.24 0.28 0.29 0.24 0.22 0.24 0.27

The mean density of states of polymorph F1 at 900 K, per eV and atom, every 0.2 eV from -8 eV, with each ordering's valence top or Fermi level at 0:
0.22 0.36 0.43 0.50 0.68 0.83 0.90 0.74 0.69 0.85 0.76 0.70 0.70 0.65 0.65 0.75 1.04 1.11 1.03 0.95 0.85 0.72 0.62 0.54 0.46 0.53 0.58 0.84 1.29 1.47 1.38 1.29 1.55 2.00 1.77 1.19 0.65 0.51 0.53 0.50 0.15 0.04 0.13 0.37 0.73 0.49 0.35 0.47 0.39 0.35 0.26 0.33 0.40 0.47 0.45 0.42 0.32 0.24 0.30 0.23 0.21 0.20 0.22 0.09 0.06 0.06 0.05 0.03 0.04 0.05 0.05 0.05 0.09 0.19 0.23 0.21 0.19 0.21 0.23 0.21 0.26 0.22 0.18 0.26 0.24 0.21 0.28 0.28 0.29 0.25 0.24 0.28 0.29 0.24 0.22 0.24 0.28

The mean density of states of polymorph F2 at 300 K, per eV and atom, every 0.2 eV from -8 eV, with each ordering's valence top or Fermi level at 0:
0.21 0.28 0.35 0.49 0.69 0.81 0.84 0.68 0.73 0.84 0.82 0.86 0.76 0.62 0.56 0.70 0.93 1.15 1.07 0.96 0.88 0.78 0.54 0.45 0.46 0.51 0.50 0.75 1.22 1.42 1.34 1.38 1.51 1.68 1.89 1.57 0.89 0.51 0.53 0.60 0.25 0.01 0.09 0.32 0.68 0.94 0.45 0.02 0.11 0.38 0.46 0.53 0.40 0.32 0.32 0.44 0.44 0.26 0.29 0.22 0.22 0.28 0.18 0.08 0.04 0.03 0.02 0.03 0.05 0.09 0.07 0.07 0.06 0.14 0.21 0.23 0.21 0.20 0.22 0.19 0.17 0.20 0.23 0.28 0.25 0.28 0.30 0.33 0.30 0.25 0.26 0.29 0.27 0.25 0.23 0.20

The mean density of states of polymorph F2 at 900 K, per eV and atom, every 0.2 eV from -8 eV, with each ordering's valence top or Fermi level at 0:
0.21 0.29 0.39 0.53 0.71 0.77 0.78 0.66 0.76 0.85 0.85 0.84 0.77 0.64 0.57 0.73 0.92 1.08 1.06 0.98 0.90 0.75 0.52 0.45 0.46 0.46 0.53 0.79 1.25 1.38 1.37 1.40 1.53 1.72 1.81 1.50 0.88 0.54 0.52 0.58 0.21 0.02 0.13 0.41 0.73 0.90 0.31 0.03 0.19 0.35 0.45 0.52 0.41 0.32 0.33 0.46 0.42 0.27 0.28 0.22 0.23 0.27 0.17 0.07 0.04 0.03 0.03 0.04 0.04 0.08 0.07 0.07 0.08 0.14 0.22 0.23 0.22 0.20 0.20 0.18 0.18 0.21 0.22 0.28 0.27 0.27 0.30 0.33 0.30 0.25 0.25 0.28 0.26 0.23 0.23 0.21

The mean density of states of polymorph F3 at 300 K, per eV and atom, every 0.2 eV from -8 eV, with each ordering's valence top or Fermi level at 0:
0.23 0.31 0.37 0.56 0.65 0.76 0.87 0.73 0.80 0.87 0.79 0.81 0.74 0.71 0.59 0.69 0.89 1.08 1.17 1.01 0.85 0.65 0.57 0.43 0.41 0.55 0.64 0.93 1.29 1.27 1.31 1.48 1.61 1.77 1.72 1.42 0.68 0.50 0.61 0.48 0.19 0.03 0.12 0.55 0.51 0.79 0.46 0.05 0.15 0.47 0.48 0.46 0.37 0.34 0.38 0.51 0.33 0.26 0.29 0.22 0.19 0.30 0.13 0.10 0.03 0.01 0.01 0.05 0.08 0.08 0.05 0.05 0.11 0.15 0.21 0.21 0.18 0.19 0.26 0.26 0.17 0.18 0.24 0.21 0.25 0.30 0.31 0.29 0.26 0.32 0.34 0.27 0.24 0.27 0.22

The mean density of states of polymorph F3 at 900 K, per eV and atom, every 0.2 eV from -8 eV, with each ordering's valence top or Fermi level at 0:
0.25 0.33 0.45 0.61 0.69 0.78 0.81 0.79 0.84 0.83 0.77 0.76 0.73 0.69 0.65 0.77 0.96 1.10 1.11 0.92 0.78 0.62 0.50 0.44 0.48 0.61 0.78 1.00 1.27 1.34 1.39 1.55 1.64 1.68 1.55 1.21 0.67 0.52 0.51 0.37 0.16 0.12 0.28 0.52 0.57 0.68 0.30 0.11 0.27 0.47 0.48 0.41 0.37 0.36 0.41 0.46 0.30 0.24 0.27 0.24 0.20 0.23 0.11 0.08 0.03 0.02 0.03 0.05 0.06 0.07 0.06 0.07 0.13 0.18 0.22 0.22 0.18 0.18 0.22 0.24 0.19 0.20 0.24 0.24 0.26 0.31 0.32 0.29 0.25 0.29 0.32 0.27 0.23 0.24 0.22

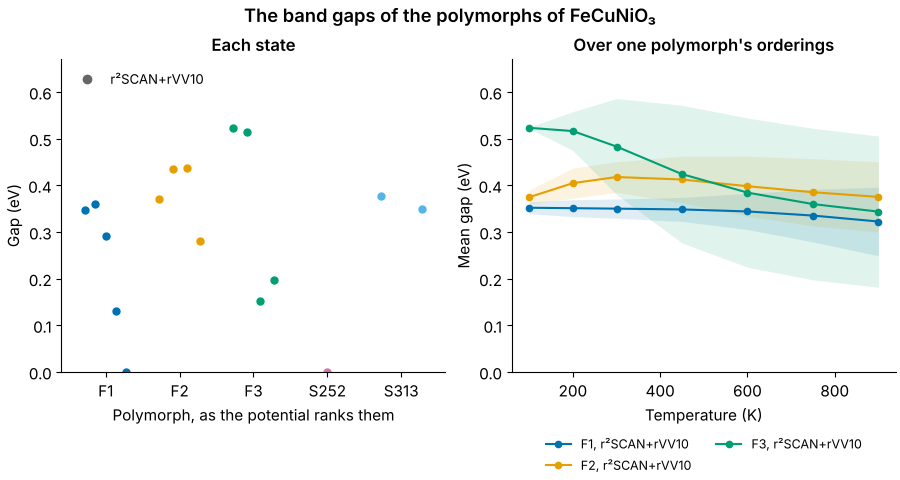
Left, the gaps of each polymorph's states that have DFT (a metal counts as 0); in r²SCAN+rVV10 F1 has 0.00 to 0.36 eV, counting the cell that began quasirandom. Right, each polymorph with shared sites averaged over its own static orderings alone, with their spread shaded. In r²SCAN+rVV10 F1 has 0.35 eV at 300 K and 0.32 at 900 K; F2 has 0.42 eV at 300 K and 0.38 at 900 K; F3 has 0.48 eV at 300 K and 0.34 at 900 K.

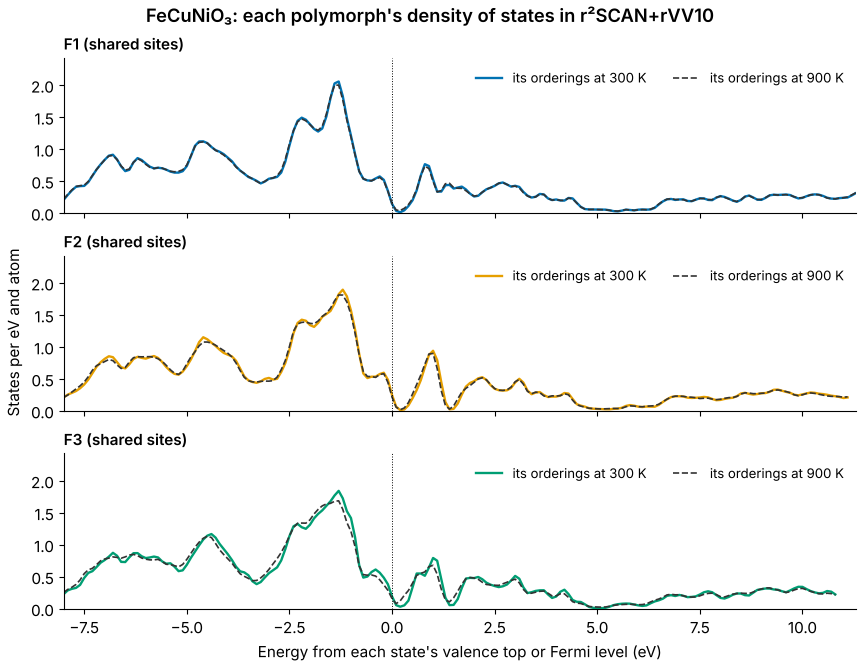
The density of states of F1, F2 and F3, the lowest 3 polymorphs in the potential at 300 K that have DFT. F1, F2 and F3 are each averaged over its own static orderings, as weighted at 300 and 900 K. Each state's valence top or Fermi level is put at 0, and each is smeared by 0.1 eV.
